# The statistical mechanics of Na4Tl2Zn12Ag3Hg3Au36 (part 1 of 2)

The nominal charges in Na4Tl2Zn12Ag3Hg3Au36 are Na +1, Tl +1, Zn +2, Ag +1, Hg +1 and Au -1. This works out the orderings within each of its polymorphs, which polymorph is lowest at each temperature, and whether it would split into other compounds. These energies come from a learned interatomic potential, not from DFT, and are for static structures at zero pressure. Heights are in meV per atom above the lowest state that the search found. A structure is given by its space group, its conventional cell in Å and degrees, and one atom of each site, with its Wyckoff position and fractional coordinates. Wave vectors and meshes refer to the primitive cell that was calculated, which isn't always the one printed. An atom's neighbours are those within 1.2 times the distance of its nearest, with each distance scaled by the two atoms' covalent radii, and any within the sum of those radii.

## Exchanges

The energy in eV to exchange two atoms and relax, from the cheapest to the dearest exchange tried:
In S1, in a cell of 60 atoms: Na with Zn, 0.66 to 0.95; Na with Ag, 0.02 to 0.07; Na with Hg, 0.10 to 0.34; Na with Tl, 0.21 to 0.37; Zn with Ag, 0.30 to 0.40; Zn with Hg, 0.54 to 0.66; Zn with Tl, 0.72 to 0.81; Ag with Hg, 0.02 to 0.19; Ag with Tl, 0.06 to 0.25; Hg with Tl, 0.00 to 0.04.
In S348, in a cell of 60 atoms: Na with Zn, 0.70 to 0.93; Na with Ag, -0.01 to 0.28; Na with Hg, 0.05 to 0.41; Na with Tl, 0.20 to 0.34; Zn with Ag, 0.28 to 0.43; Zn with Hg, 0.43 to 0.65; Zn with Tl, 0.69 to 0.83; Ag with Hg, 0.01 to 0.18; Ag with Tl, 0.09 to 0.37; Hg with Tl, 0.03 to 0.04.
In S950, in a cell of 60 atoms: Na with Zn, 0.62 to 0.91; Na with Ag, -0.01 to 0.41; Na with Hg, 0.14 to 0.40; Na with Tl, 0.21 to 0.32; Zn with Ag, 0.32 to 0.53; Zn with Hg, 0.54 to 0.62; Zn with Tl, 0.68 to 0.84; Ag with Hg, 0.07 to 0.22; Ag with Tl, 0.21 to 0.29; Hg with Tl, 0.03 to 0.05.
In S3766, in a cell of 60 atoms: Na with Zn, -0.25 to 0.35; Na with Ag, -0.18 to 0.29; Na with Hg, -0.76 to 0.15; Na with Tl, -0.23 to 0.07; Zn with Ag, -0.08 to 0.21; Zn with Hg, -0.09 to 0.36; Zn with Tl, -0.32 to 0.58; Ag with Hg, -0.03 to 0.24; Ag with Tl, -0.10 to 0.57; Hg with Tl, -0.19 to 0.17.

## Framework F1

Framework F1 was taken from state S1. In its cell of 60 atoms, Na, Zn, Ag, Hg and Tl share sites, which gives 749592043200 arrangements. With the shared sites taken as alike it has space group Immm, and 24 symmetry operations map the cell on itself. 3909 distinct ones were relaxed. A lattice cluster expansion proposed most of them, by importance sampling, but every energy is the potential's own.

At 300 K, kT = 0.02585 eV. For F1, the 10 largest terms g exp(−ΔE/kT), with ΔE in eV for the cell of 60 atoms above its lowest ordering, and g the number of arrangements that an ordering stands for:
24 × exp(−0.0000/0.02585) = 24
24 × exp(−0.0013/0.02585) = 22.81
24 × exp(−0.0034/0.02585) = 21.03
24 × exp(−0.0050/0.02585) = 19.75
24 × exp(−0.0152/0.02585) = 13.34
24 × exp(−0.0154/0.02585) = 13.25
24 × exp(−0.0174/0.02585) = 12.24
24 × exp(−0.0175/0.02585) = 12.22
24 × exp(−0.0182/0.02585) = 11.88
24 × exp(−0.0206/0.02585) = 10.8
The other 3899 orderings add 745.1.
Z = 906.4, so F = −kT ln Z = -0.1760 eV for the cell, or -2.93 meV/atom. The mean ΔE is 0.0608 eV, so S = ln Z + ⟨ΔE⟩/kT = 6.810 + 2.350 = 9.160 k for the cell, against ln 749592043200 = 27.343 k for a random arrangement.

At 900 K, kT = 0.07756 eV. For F1, the 10 largest terms g exp(−ΔE/kT), with ΔE in eV for the cell of 60 atoms above its lowest ordering, and g the number of arrangements that an ordering stands for:
1256 × exp(−0.1729/0.07756) = 135.3
4798 × exp(−0.2773/0.07756) = 134.3
838.7 × exp(−0.1510/0.07756) = 119.7
4536 × exp(−0.2865/0.07756) = 112.8
797 × exp(−0.1543/0.07756) = 109
2.839e+04 × exp(−0.4337/0.07756) = 105.8
2696 × exp(−0.2525/0.07756) = 104
1541 × exp(−0.2203/0.07756) = 90.04
420.7 × exp(−0.1206/0.07756) = 88.84
1.184e+04 × exp(−0.3811/0.07756) = 87
The other 3899 orderings add 2.006e+04.
Z = 2.115e+04, so F = −kT ln Z = -0.7724 eV for the cell, or -12.87 meV/atom. The mean ΔE is 0.3118 eV, so S = ln Z + ⟨ΔE⟩/kT = 9.959 + 4.020 = 13.979 k for the cell, against ln 749592043200 = 27.343 k for a random arrangement.

For F1 against temperature: the mean energy and the free energy of the arrangements (meV/atom above the lowest state, without vibrations), their entropy and heat capacity (k per atom), the lowest ordering's share, and the Warren–Cowley parameters of nearest shared sites (Na-Zn, Na-Ag, Na-Hg, Na-Tl, Zn-Ag, Zn-Hg, Zn-Tl, Ag-Hg, Ag-Tl, Hg-Tl), which are negative where unlike neighbours are commoner than by chance. Where the atoms' sizes differ much, that shell can miss the longer bonds, and since the parameters are normalised by the overall composition they can then pass their usual bounds. An ordering's symmetry copies count as arrangements here. A random arrangement's entropy is 0.456 k per atom.
100 K: E +0.2, F -0.7, S 0.100, C 0.041, lowest 20%, α 1.00 0.18 -2.91 -3.84 1.00 1.00 1.00 -1.78 -0.55 1.00; 2.6% rests on samples worth 4 independent ones
200 K: E +0.6, F -1.7, S 0.133, C 0.049, lowest 6.5%, α 1.00 -0.05 -2.67 -3.48 1.00 1.00 1.00 -2.06 -1.01 0.98; 17% rests on samples worth 33 independent ones
300 K: E +1.0, F -2.9, S 0.153, C 0.051, lowest 2.6%, α 1.00 -0.18 -2.48 -3.09 1.00 1.00 1.00 -2.13 -1.41 0.89; 34% rests on samples worth 88 independent ones
450 K: E +1.7, F -5.1, S 0.175, C 0.057, lowest 1.0%, α 1.00 -0.34 -2.22 -2.67 1.00 1.00 1.00 -2.07 -1.64 0.64; 56% rests on samples worth 198 independent ones
600 K: E +2.5, F -7.4, S 0.192, C 0.066, lowest 0.4%, α 1.00 -0.47 -2.01 -2.37 0.98 0.99 1.00 -1.92 -1.67 0.36; 71% rests on samples worth 297 independent ones
750 K: E +3.5, F -10.0, S 0.210, C 0.099, lowest 0.2%, α 0.99 -0.55 -1.84 -2.17 0.93 0.97 0.99 -1.73 -1.58 0.11; 80% rests on samples worth 380 independent ones
900 K: E +5.2, F -12.9, S 0.233, C 0.163, lowest 0.1%, α 0.96 -0.55 -1.69 -2.01 0.82 0.92 0.95 -1.48 -1.42 -0.08; 87% rests on samples worth 460 independent ones
1050 K: E +7.8, F -16.1, S 0.264, C 0.244, lowest 0.1%, α 0.90 -0.49 -1.51 -1.87 0.67 0.81 0.89 -1.20 -1.21 -0.21; 93% rests on samples worth 507 independent ones
1200 K: E +11.4, F -19.7, S 0.301, C 0.306, lowest under 0.05%, α 0.81 -0.39 -1.31 -1.69 0.49 0.67 0.79 -0.90 -0.99 -0.26; 96% rests on samples worth 504 independent ones
1500 K: E +19.2, F -28.4, S 0.369, C 0.265, lowest under 0.05%, α 0.58 -0.22 -0.94 -1.27 0.23 0.39 0.55 -0.44 -0.66 -0.20; 99% rests on samples worth 442 independent ones
1800 K: E +24.6, F -38.5, S 0.407, C 0.156, lowest under 0.05%, α 0.41 -0.15 -0.71 -0.94 0.10 0.23 0.37 -0.22 -0.48 -0.11; 100% rests on samples worth 435 independent ones

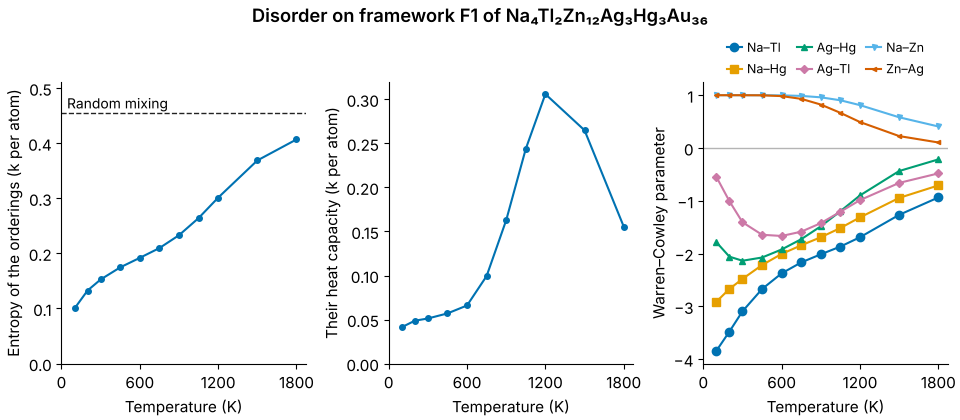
The orderings of framework F1 in equilibrium, without vibrations. Their entropy is 0.153 k per atom at 300 K and 0.233 at 900 K, against 0.456 for random mixing. A negative Warren–Cowley parameter means that unlike neighbours are commoner than by chance (the 6 largest of 10 pairs are shown).

The lowest ordering of F1:
P1; a 9.716, b 10.333, c 10.567, α 84.4, β 74.5, γ 79.0
Na 0.364 0.177 0.016
Na 0.302 0.153 0.651
Na 0.965 0.490 0.324
Na 0.637 0.820 0.983
Tl 0.533 0.009 0.184
Tl 0.195 0.344 0.849
Zn 0.694 0.365 0.863
Zn 0.970 0.970 0.808
Zn 0.864 0.196 0.029
Zn 0.805 0.136 0.638
Zn 0.363 0.697 0.530
Zn 0.637 0.306 0.474
Zn 0.530 0.529 0.694
Zn 0.470 0.470 0.306
Zn 0.032 0.031 0.196
Zn 0.302 0.637 0.143
Zn 0.195 0.862 0.363
Zn 0.139 0.800 0.974
Ag 0.028 0.512 0.680
Ag 0.865 0.678 0.516
Ag 0.702 0.840 0.350
Hg 0.132 0.323 0.490
Hg 0.800 0.656 0.155
Hg 0.470 0.988 0.817
Au 0.575 0.280 0.107
Au 0.091 0.050 0.562
Au 0.923 0.221 0.395
Au 0.745 0.110 0.276
Au 0.697 0.098 0.901
Au 0.967 0.237 0.765
Au 0.439 0.220 0.382
Au 0.224 0.116 0.291
Au 0.532 0.263 0.735
Au 0.137 0.066 0.933
Au 0.271 0.385 0.215
Au 0.396 0.946 0.457
Au 0.241 0.611 0.772
Au 0.757 0.387 0.228
Au 0.590 0.557 0.059
Au 0.409 0.445 0.942
Au 0.363 0.432 0.566
Au 0.642 0.572 0.432
Au 0.106 0.552 0.051
Au 0.890 0.451 0.954
Au 0.191 0.596 0.406
Au 0.806 0.406 0.598
Au 0.940 0.718 0.880
Au 0.059 0.283 0.125
Au 0.908 0.941 0.440
Au 0.426 0.720 0.891
Au 0.258 0.886 0.727
Au 0.072 0.776 0.609
Au 0.026 0.761 0.239
Au 0.303 0.901 0.100
Au 0.774 0.885 0.714
Au 0.566 0.780 0.618
Au 0.867 0.928 0.069
Au 0.470 0.733 0.269
Au 0.607 0.052 0.544
Au 0.730 0.615 0.784
Na has 9 Au at 2.85–3.15 Å; Tl has 9 Au at 2.89–3.15 Å; Zn has 9 Au at 2.65–2.91 Å; Ag has 9 Au at 2.83–3.13 Å; Hg has 9 Au at 2.88–3.13 Å; Au–Au contacts of 2.82–3.02 Å.
Volume 16.70 Å³/atom. Energy 0.0 meV/atom.

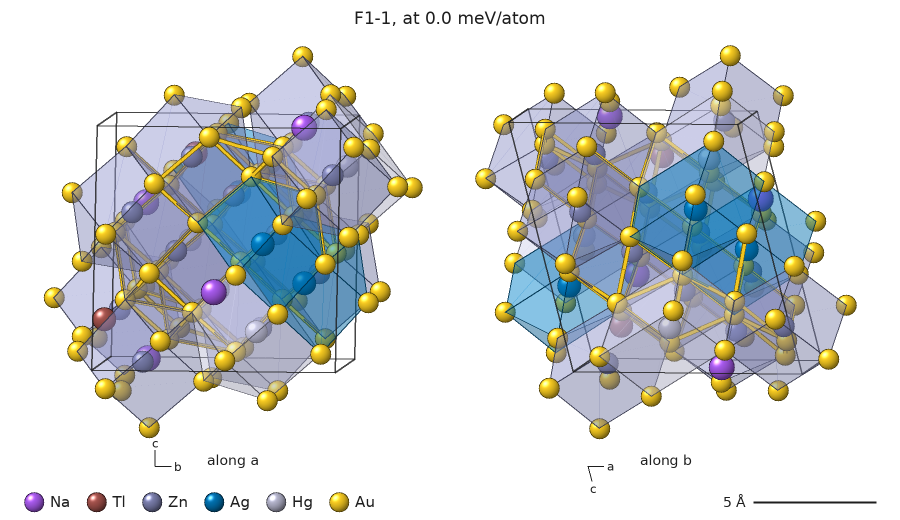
F1-1, at 0.0 meV/atom, seen along a (left) and along b (right), with its conventional cell outlined. Polyhedra are drawn round Zn, Ag and Hg, and the bonds of Na and Tl are left out.

The special quasirandom structure of F1, relaxed:
P1; a 9.786, b 10.384, c 10.473, α 84.8, β 74.9, γ 78.4
Na 0.136 0.316 0.481
Na 0.703 0.347 0.855
Na 0.861 0.694 0.508
Na 0.700 0.847 0.344
Tl 0.535 0.515 0.691
Tl 0.632 0.811 0.001
Zn 0.516 0.025 0.195
Zn 0.363 0.182 0.024
Zn 0.966 0.990 0.814
Zn 0.808 0.145 0.642
Zn 0.025 0.525 0.685
Zn 0.966 0.485 0.307
Zn 0.362 0.690 0.520
Zn 0.469 0.970 0.816
Zn 0.026 0.033 0.189
Zn 0.310 0.635 0.148
Zn 0.192 0.858 0.361
Zn 0.137 0.812 0.973
Ag 0.869 0.189 0.018
Ag 0.809 0.648 0.155
Ag 0.464 0.472 0.317
Hg 0.305 0.146 0.649
Hg 0.199 0.350 0.846
Hg 0.631 0.305 0.488
Au 0.560 0.271 0.118
Au 0.092 0.052 0.557
Au 0.932 0.227 0.381
Au 0.733 0.109 0.275
Au 0.665 0.074 0.930
Au 0.992 0.246 0.749
Au 0.432 0.209 0.385
Au 0.232 0.112 0.278
Au 0.506 0.226 0.767
Au 0.168 0.074 0.927
Au 0.257 0.388 0.220
Au 0.394 0.943 0.448
Au 0.230 0.619 0.777
Au 0.769 0.386 0.214
Au 0.598 0.543 0.057
Au 0.400 0.440 0.955
Au 0.322 0.429 0.579
Au 0.661 0.580 0.414
Au 0.103 0.562 0.054
Au 0.904 0.456 0.945
Au 0.166 0.593 0.408
Au 0.847 0.424 0.576
Au 0.939 0.728 0.881
Au 0.071 0.284 0.113
Au 0.909 0.956 0.437
Au 0.423 0.719 0.898
Au 0.256 0.887 0.727
Au 0.071 0.779 0.607
Au 0.027 0.766 0.235
Au 0.310 0.907 0.098
Au 0.773 0.894 0.717
Au 0.556 0.784 0.623
Au 0.859 0.922 0.075
Au 0.475 0.743 0.266
Au 0.609 0.038 0.554
Au 0.741 0.620 0.781
Na has 9 Au at 2.77–3.07 Å; Tl has 9 Au at 2.83–3.08 Å; Zn has 8 or 9 Au at 2.65–3.08 Å; Ag has 9 Au at 2.78–3.15 Å; Hg has 9 Au at 2.79–3.07 Å; Au–Au contacts of 2.78–3.08 Å.
Volume 16.76 Å³/atom. Energy +34.6 meV/atom.

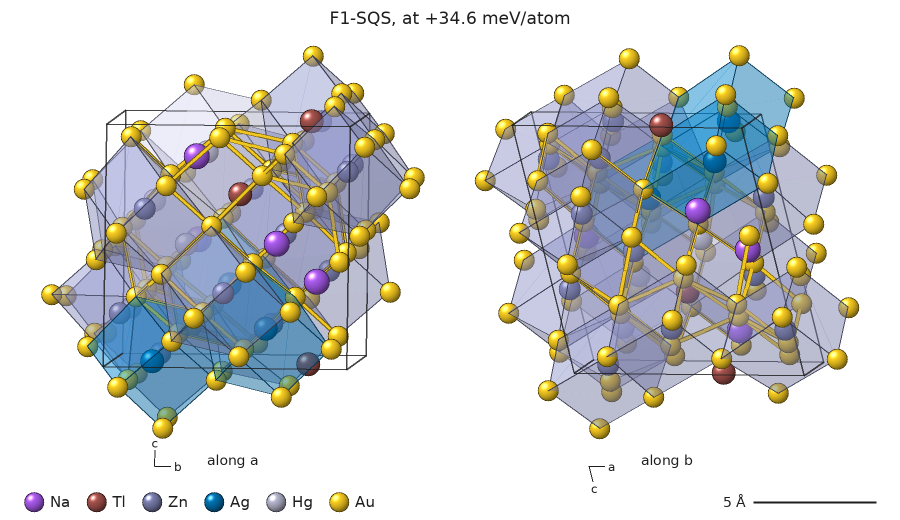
F1-SQS, at +34.6 meV/atom, seen along a (left) and along b (right), with its conventional cell outlined. Polyhedra are drawn round Zn, Ag and Hg, and the bonds of Na and Tl are left out.

## Framework F2

Framework F2 was taken from state S348. In its cell of 60 atoms, Na, Zn, Ag, Hg and Tl share sites, which gives 749592043200 arrangements. With the shared sites taken as alike it has space group P1, and 1 symmetry operations map the cell on itself. 1890 distinct ones were relaxed. A lattice cluster expansion proposed most of them, by importance sampling, but every energy is the potential's own.

At 300 K, kT = 0.02585 eV. For F2, the 10 largest terms g exp(−ΔE/kT), with ΔE in eV for the cell of 60 atoms above its lowest ordering, and g the number of arrangements that an ordering stands for:
1.591 × exp(−0.0000/0.02585) = 1.591
16.7 × exp(−0.0679/0.02585) = 1.207
6.342 × exp(−0.0473/0.02585) = 1.019
4.993 × exp(−0.0414/0.02585) = 1.007
19.25 × exp(−0.0792/0.02585) = 0.8993
6.318 × exp(−0.0505/0.02585) = 0.8951
20.31 × exp(−0.0845/0.02585) = 0.772
1 × exp(−0.0083/0.02585) = 0.7259
3.942 × exp(−0.0441/0.02585) = 0.716
4.587 × exp(−0.0497/0.02585) = 0.6713
The other 1880 orderings add 43.49.
Z = 53, so F = −kT ln Z = -0.1026 eV for the cell, or -1.71 meV/atom. The mean ΔE is 0.0828 eV, so S = ln Z + ⟨ΔE⟩/kT = 3.970 + 3.201 = 7.171 k for the cell, against ln 749592043200 = 27.343 k for a random arrangement.

At 900 K, kT = 0.07756 eV. For F2, the 10 largest terms g exp(−ΔE/kT), with ΔE in eV for the cell of 60 atoms above its lowest ordering, and g the number of arrangements that an ordering stands for:
6.047e+08 × exp(−1.1975/0.07756) = 119
4.895e+04 × exp(−0.4811/0.07756) = 99.03
3.613e+05 × exp(−0.6376/0.07756) = 97.22
3233 × exp(−0.2791/0.07756) = 88.44
8536 × exp(−0.3563/0.07756) = 86.27
3.976e+05 × exp(−0.6584/0.07756) = 81.72
1.17e+04 × exp(−0.3860/0.07756) = 80.7
7.345e+04 × exp(−0.5486/0.07756) = 62.19
1.767e+04 × exp(−0.4432/0.07756) = 58.26
2.565e+04 × exp(−0.4741/0.07756) = 56.81
The other 1880 orderings add 5359.
Z = 6189, so F = −kT ln Z = -0.6771 eV for the cell, or -11.29 meV/atom. The mean ΔE is 0.4953 eV, so S = ln Z + ⟨ΔE⟩/kT = 8.731 + 6.386 = 15.117 k for the cell, against ln 749592043200 = 27.343 k for a random arrangement.

For F2 against temperature: the mean energy and the free energy of the arrangements (meV/atom above the lowest state, without vibrations), their entropy and heat capacity (k per atom), the lowest ordering's share, and the Warren–Cowley parameters of nearest shared sites (Na-Zn, Na-Ag, Na-Hg, Na-Tl, Zn-Ag, Zn-Hg, Zn-Tl, Ag-Hg, Ag-Tl, Hg-Tl), which are negative where unlike neighbours are commoner than by chance. Where the atoms' sizes differ much, that shell can miss the longer bonds, and since the parameters are normalised by the overall composition they can then pass their usual bounds. An ordering's symmetry copies count as arrangements here. A random arrangement's entropy is 0.456 k per atom.
100 K: E +1.9, F +1.5, S 0.048, C 0.054, lowest 41%, α 1.00 0.47 -2.47 -3.11 0.57 1.00 1.00 -2.15 -1.29 1.00; 52% rests on samples worth 2 independent ones
200 K: E +2.4, F +0.9, S 0.090, C 0.065, lowest 10%, α 1.00 0.32 -2.39 -3.18 0.59 0.98 1.00 -2.13 -1.13 0.99; 58% rests on samples worth 23 independent ones
300 K: E +3.1, F 0.0, S 0.120, C 0.083, lowest 3.0%, α 1.00 0.10 -2.26 -2.98 0.63 0.94 1.00 -1.98 -1.26 0.93; 74% rests on samples worth 88 independent ones
450 K: E +4.2, F -1.8, S 0.156, C 0.094, lowest 0.7%, α 1.00 -0.17 -2.03 -2.51 0.69 0.89 0.98 -1.71 -1.47 0.71; 89% rests on samples worth 164 independent ones
600 K: E +5.5, F -4.0, S 0.185, C 0.111, lowest 0.2%, α 0.98 -0.33 -1.81 -2.17 0.70 0.85 0.95 -1.51 -1.46 0.44; 95% rests on samples worth 179 independent ones
750 K: E +7.3, F -6.6, S 0.214, C 0.164, lowest 0.1%, α 0.96 -0.41 -1.61 -1.97 0.65 0.80 0.91 -1.35 -1.32 0.20; 98% rests on samples worth 188 independent ones
900 K: E +10.0, F -9.6, S 0.252, C 0.254, lowest under 0.05%, α 0.89 -0.42 -1.37 -1.81 0.54 0.70 0.84 -1.17 -1.12 0.02; 99% rests on samples worth 192 independent ones
1050 K: E +13.7, F -13.1, S 0.296, C 0.312, lowest under 0.05%, α 0.78 -0.34 -1.12 -1.63 0.39 0.55 0.73 -0.98 -0.90 -0.09; 100% rests on samples worth 131 independent ones
1200 K: E +17.6, F -17.2, S 0.337, C 0.287, lowest under 0.05%, α 0.65 -0.21 -0.91 -1.41 0.25 0.40 0.59 -0.80 -0.71 -0.13; 100% rests on samples worth 75 independent ones
1500 K: E +23.6, F -26.7, S 0.389, C 0.175, lowest under 0.05%, α 0.43 -0.04 -0.67 -1.03 0.07 0.23 0.38 -0.53 -0.48 -0.14; 100% rests on samples worth 55 independent ones
1800 K: E +27.1, F -37.1, S 0.414, C 0.108, lowest under 0.05%, α 0.30 0.02 -0.55 -0.78 0.00 0.16 0.26 -0.37 -0.35 -0.12; 100% rests on samples worth 70 independent ones

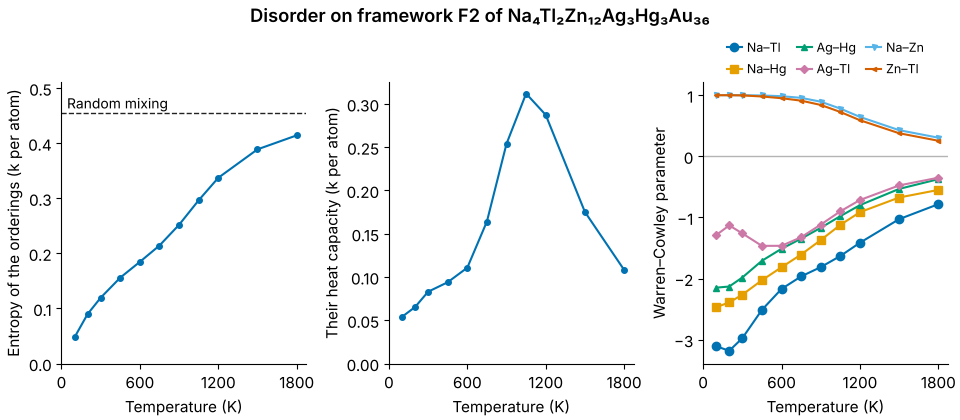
The orderings of framework F2 in equilibrium, without vibrations. Their entropy is 0.120 k per atom at 300 K and 0.252 at 900 K, against 0.456 for random mixing. A negative Warren–Cowley parameter means that unlike neighbours are commoner than by chance (the 6 largest of 10 pairs are shown).

The lowest ordering of F2:
P1; a 9.715, b 10.333, c 10.568, α 84.4, β 74.4, γ 78.9
Na 0.384 0.572 0.239
Na 0.118 0.923 0.269
Na 0.718 0.237 0.578
Na 0.056 0.899 0.910
Tl 0.947 0.092 0.106
Tl 0.283 0.759 0.441
Zn 0.280 0.275 0.951
Zn 0.053 0.387 0.399
Zn 0.446 0.113 0.119
Zn 0.221 0.219 0.562
Zn 0.615 0.944 0.284
Zn 0.388 0.057 0.730
Zn 0.781 0.780 0.452
Zn 0.557 0.886 0.896
Zn 0.946 0.611 0.618
Zn 0.722 0.719 0.065
Zn 0.113 0.446 0.787
Zn 0.890 0.550 0.230
Ag 0.452 0.590 0.605
Ag 0.781 0.260 0.937
Ag 0.356 0.797 0.804
Hg 0.550 0.406 0.410
Hg 0.885 0.070 0.746
Hg 0.616 0.427 0.773
Au 0.055 0.651 0.354
Au 0.283 0.007 0.992
Au 0.177 0.471 0.147
Au 0.160 0.195 0.199
Au 0.857 0.301 0.307
Au 0.480 0.364 0.043
Au 0.221 0.482 0.524
Au 0.445 0.845 0.157
Au 0.340 0.306 0.315
Au 0.326 0.029 0.363
Au 0.023 0.134 0.470
Au 0.642 0.199 0.210
Au 0.391 0.321 0.687
Au 0.616 0.678 0.326
Au 0.509 0.136 0.483
Au 0.493 0.859 0.535
Au 0.190 0.969 0.639
Au 0.811 0.030 0.381
Au 0.557 0.154 0.855
Au 0.777 0.511 0.494
Au 0.672 0.969 0.652
Au 0.657 0.693 0.698
Au 0.221 0.735 0.073
Au 0.975 0.866 0.546
Au 0.721 0.985 0.021
Au 0.944 0.345 0.662
Au 0.844 0.799 0.818
Au 0.824 0.527 0.868
Au 0.521 0.637 0.973
Au 0.147 0.695 0.712
Au 0.893 0.815 0.189
Au 0.114 0.179 0.823
Au 0.012 0.636 0.984
Au 0.991 0.360 0.029
Au 0.690 0.467 0.138
Au 0.314 0.529 0.876
Na has 9 or 10 Au at 2.82–3.15 Å; Tl has 9 Au at 2.88–3.14 Å; Zn has 8 or 9 Au at 2.64–2.89 Å; Ag has 8 or 9 Au at 2.85–3.11 Å; Hg has 9 Au at 2.86–3.07 Å; Au–Au contacts of 2.84–3.11 Å.
Volume 16.69 Å³/atom. Energy +1.7 meV/atom.

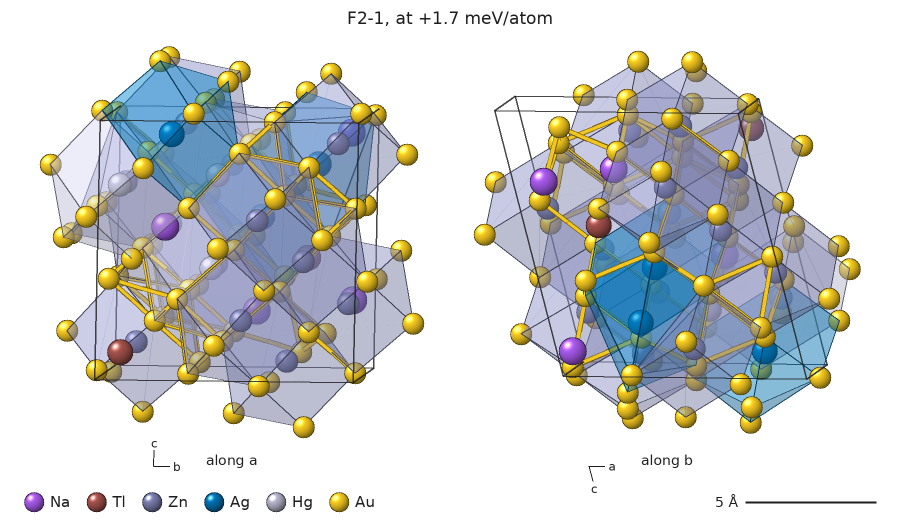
F2-1, at +1.7 meV/atom, seen along a (left) and along b (right), with its conventional cell outlined. Polyhedra are drawn round Zn, Ag and Hg, and the bonds of Na and Tl are left out.

The special quasirandom structure of F2, relaxed:
P1; a 9.794, b 10.365, c 10.507, α 84.9, β 74.7, γ 78.0
Na 0.954 0.093 0.109
Na 0.119 0.936 0.269
Na 0.387 0.064 0.733
Na 0.774 0.762 0.448
Tl 0.711 0.219 0.582
Tl 0.948 0.601 0.613
Zn 0.276 0.273 0.942
Zn 0.054 0.390 0.398
Zn 0.376 0.576 0.234
Zn 0.444 0.110 0.114
Zn 0.215 0.236 0.568
Zn 0.615 0.938 0.278
Zn 0.558 0.890 0.904
Zn 0.888 0.051 0.749
Zn 0.723 0.719 0.069
Zn 0.609 0.445 0.783
Zn 0.774 0.267 0.950
Zn 0.352 0.786 0.804
Ag 0.285 0.768 0.435
Ag 0.456 0.601 0.598
Ag 0.116 0.432 0.775
Hg 0.550 0.406 0.404
Hg 0.061 0.901 0.907
Hg 0.881 0.557 0.248
Au 0.087 0.667 0.336
Au 0.276 0.007 0.997
Au 0.186 0.475 0.137
Au 0.161 0.205 0.197
Au 0.857 0.289 0.307
Au 0.482 0.363 0.033
Au 0.245 0.497 0.504
Au 0.438 0.848 0.161
Au 0.344 0.313 0.306
Au 0.325 0.035 0.365
Au 0.023 0.141 0.473
Au 0.649 0.191 0.200
Au 0.408 0.333 0.682
Au 0.580 0.676 0.324
Au 0.505 0.140 0.472
Au 0.479 0.869 0.538
Au 0.179 0.976 0.635
Au 0.807 0.023 0.375
Au 0.575 0.159 0.857
Au 0.755 0.488 0.522
Au 0.686 0.957 0.656
Au 0.631 0.702 0.718
Au 0.222 0.741 0.069
Au 0.984 0.871 0.538
Au 0.737 0.993 0.013
Au 0.906 0.312 0.695
Au 0.847 0.798 0.821
Au 0.811 0.523 0.879
Au 0.515 0.636 0.986
Au 0.161 0.701 0.704
Au 0.900 0.827 0.177
Au 0.088 0.167 0.839
Au 0.016 0.632 0.975
Au 0.986 0.358 0.036
Au 0.680 0.460 0.141
Au 0.323 0.532 0.868
Na has 8 to 10 Au at 2.76–3.03 Å; Tl has 9 Au at 2.80–3.13 Å; Zn has 8 to 10 Au at 2.63–3.19 Å; Ag has 8 or 9 Au at 2.77–3.01 Å; Hg has 9 Au at 2.77–3.06 Å; Au–Au contacts of 2.77–3.08 Å.
Volume 16.76 Å³/atom. Energy +37.2 meV/atom.

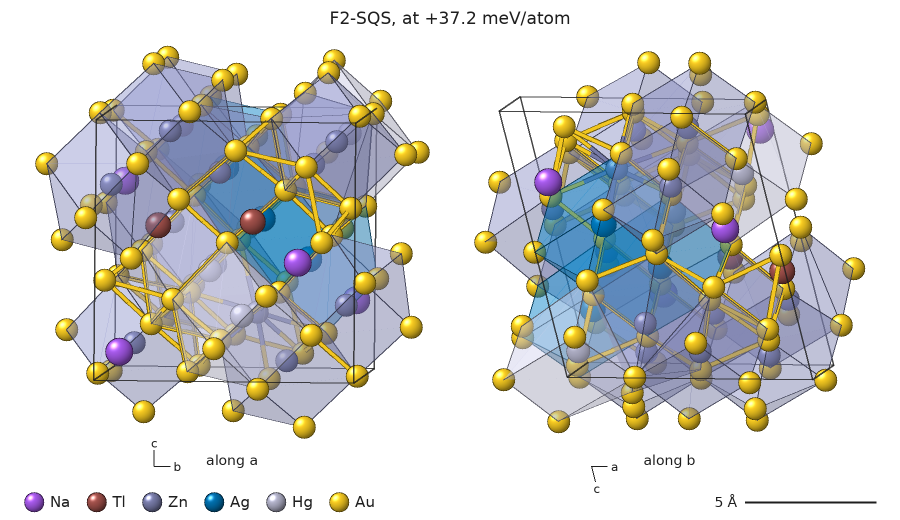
F2-SQS, at +37.2 meV/atom, seen along a (left) and along b (right), with its conventional cell outlined. Polyhedra are drawn round Zn, Ag and Hg where four to nine neighbours enclose it, and the bonds of Na and Tl are left out.

## Framework F3

Framework F3 was taken from state S950. In its cell of 60 atoms, Na, Zn, Ag, Hg and Tl share sites, which gives 749592043200 arrangements. With the shared sites taken as alike it has space group P1, and 1 symmetry operations map the cell on itself. 1773 distinct ones were relaxed. A lattice cluster expansion proposed most of them, by importance sampling, but every energy is the potential's own.

At 300 K, kT = 0.02585 eV. For F3, the 10 largest terms g exp(−ΔE/kT), with ΔE in eV for the cell of 60 atoms above its lowest ordering, and g the number of arrangements that an ordering stands for:
1 × exp(−0.0000/0.02585) = 1
1 × exp(−0.0063/0.02585) = 0.7837
19.68 × exp(−0.0835/0.02585) = 0.7779
1 × exp(−0.0073/0.02585) = 0.7534
1 × exp(−0.0077/0.02585) = 0.7413
38.14 × exp(−0.1019/0.02585) = 0.741
10.81 × exp(−0.0705/0.02585) = 0.7071
1 × exp(−0.0095/0.02585) = 0.693
1.828 × exp(−0.0265/0.02585) = 0.6552
1.11 × exp(−0.0201/0.02585) = 0.5099
The other 1763 orderings add 26.68.
Z = 34.05, so F = −kT ln Z = -0.0912 eV for the cell, or -1.52 meV/atom. The mean ΔE is 0.0800 eV, so S = ln Z + ⟨ΔE⟩/kT = 3.528 + 3.095 = 6.623 k for the cell, against ln 749592043200 = 27.343 k for a random arrangement.

At 900 K, kT = 0.07756 eV. For F3, the 10 largest terms g exp(−ΔE/kT), with ΔE in eV for the cell of 60 atoms above its lowest ordering, and g the number of arrangements that an ordering stands for:
4.02e+04 × exp(−0.4882/0.07756) = 74.18
6.959e+04 × exp(−0.5428/0.07756) = 63.52
2989 × exp(−0.3074/0.07756) = 56.75
4.624e+05 × exp(−0.7098/0.07756) = 49.01
8.85e+05 × exp(−0.7610/0.07756) = 48.45
1.785e+04 × exp(−0.4724/0.07756) = 40.41
803.7 × exp(−0.2320/0.07756) = 40.38
1.234e+04 × exp(−0.4449/0.07756) = 39.8
1564 × exp(−0.2854/0.07756) = 39.47
1.288e+05 × exp(−0.6295/0.07756) = 38.47
The other 1763 orderings add 2900.
Z = 3391, so F = −kT ln Z = -0.6304 eV for the cell, or -10.51 meV/atom. The mean ΔE is 0.4674 eV, so S = ln Z + ⟨ΔE⟩/kT = 8.129 + 6.027 = 14.156 k for the cell, against ln 749592043200 = 27.343 k for a random arrangement.

For F3 against temperature: the mean energy and the free energy of the arrangements (meV/atom above the lowest state, without vibrations), their entropy and heat capacity (k per atom), the lowest ordering's share, and the Warren–Cowley parameters of nearest shared sites (Na-Zn, Na-Ag, Na-Hg, Na-Tl, Zn-Ag, Zn-Hg, Zn-Tl, Ag-Hg, Ag-Tl, Hg-Tl), which are negative where unlike neighbours are commoner than by chance. Where the atoms' sizes differ much, that shell can miss the longer bonds, and since the parameters are normalised by the overall composition they can then pass their usual bounds. An ordering's symmetry copies count as arrangements here. A random arrangement's entropy is 0.456 k per atom.
100 K: E +3.2, F +2.8, S 0.042, C 0.034, lowest 27%, α 1.00 0.59 -2.26 -3.41 0.20 1.00 1.00 -2.60 -0.39 1.00; 10% rests on samples worth 4 independent ones
200 K: E +3.7, F +2.3, S 0.078, C 0.072, lowest 8.7%, α 1.00 0.47 -2.27 -3.06 0.22 0.98 1.00 -2.29 -0.91 0.97; 36% rests on samples worth 29 independent ones
300 K: E +4.4, F +1.5, S 0.110, C 0.084, lowest 2.9%, α 1.00 0.25 -2.05 -2.72 0.26 0.94 1.00 -2.08 -1.25 0.89; 63% rests on samples worth 71 independent ones
450 K: E +5.5, F -0.2, S 0.145, C 0.089, lowest 0.7%, α 1.00 -0.04 -1.73 -2.35 0.35 0.85 0.99 -1.87 -1.39 0.65; 85% rests on samples worth 122 independent ones
600 K: E +6.7, F -2.2, S 0.173, C 0.111, lowest 0.2%, α 0.99 -0.24 -1.52 -2.14 0.41 0.76 0.97 -1.68 -1.33 0.39; 93% rests on samples worth 152 independent ones
750 K: E +8.5, F -4.6, S 0.203, C 0.156, lowest 0.1%, α 0.96 -0.33 -1.42 -2.02 0.42 0.67 0.93 -1.46 -1.17 0.14; 97% rests on samples worth 168 independent ones
900 K: E +10.8, F -7.5, S 0.236, C 0.212, lowest under 0.05%, α 0.91 -0.35 -1.34 -1.92 0.37 0.58 0.87 -1.22 -0.96 -0.06; 99% rests on samples worth 165 independent ones
1050 K: E +14.0, F -10.8, S 0.274, C 0.281, lowest under 0.05%, α 0.82 -0.33 -1.23 -1.77 0.29 0.49 0.78 -0.98 -0.76 -0.19; 99% rests on samples worth 167 independent ones
1200 K: E +18.0, F -14.6, S 0.315, C 0.319, lowest under 0.05%, α 0.71 -0.29 -1.08 -1.54 0.20 0.40 0.67 -0.79 -0.62 -0.25; 100% rests on samples worth 188 independent ones
1500 K: E +25.3, F -23.6, S 0.379, C 0.228, lowest under 0.05%, α 0.48 -0.20 -0.78 -1.08 0.08 0.25 0.47 -0.55 -0.49 -0.27; 100% rests on samples worth 219 independent ones
1800 K: E +29.8, F -33.9, S 0.410, C 0.128, lowest under 0.05%, α 0.34 -0.13 -0.60 -0.82 0.03 0.17 0.34 -0.45 -0.42 -0.23; 100% rests on samples worth 222 independent ones

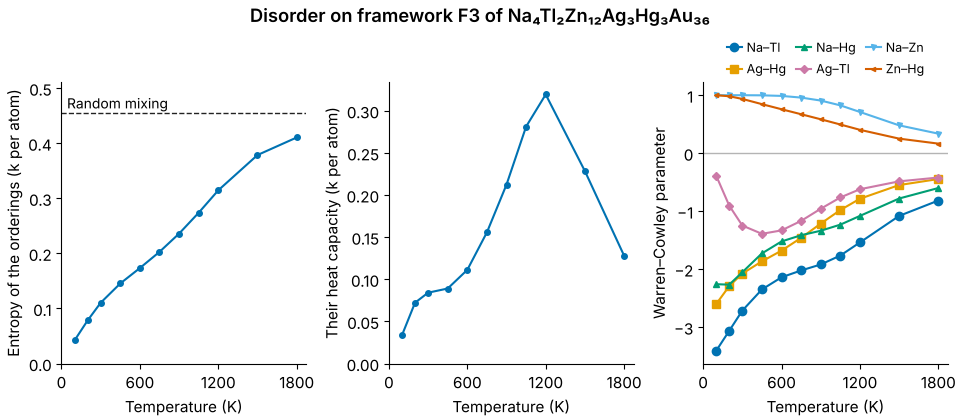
The orderings of framework F3 in equilibrium, without vibrations. Their entropy is 0.110 k per atom at 300 K and 0.236 at 900 K, against 0.456 for random mixing. A negative Warren–Cowley parameter means that unlike neighbours are commoner than by chance (the 6 largest of 10 pairs are shown).

The lowest ordering of F3:
P1; a 9.716, b 10.339, c 10.565, α 84.4, β 74.5, γ 79.0
Na 0.950 0.094 0.100
Na 0.551 0.408 0.399
Na 0.886 0.072 0.729
Na 0.223 0.734 0.070
Tl 0.055 0.906 0.900
Tl 0.782 0.259 0.930
Zn 0.280 0.282 0.944
Zn 0.057 0.390 0.386
Zn 0.449 0.117 0.110
Zn 0.223 0.225 0.553
Zn 0.619 0.949 0.278
Zn 0.390 0.053 0.719
Zn 0.783 0.778 0.443
Zn 0.558 0.887 0.886
Zn 0.950 0.616 0.608
Zn 0.728 0.718 0.053
Zn 0.116 0.449 0.774
Zn 0.890 0.555 0.223
Ag 0.443 0.840 0.155
Ag 0.288 0.758 0.425
Ag 0.616 0.427 0.761
Hg 0.119 0.926 0.265
Hg 0.718 0.241 0.568
Hg 0.451 0.595 0.596
Au 0.064 0.653 0.345
Au 0.287 0.014 0.985
Au 0.178 0.471 0.141
Au 0.161 0.193 0.188
Au 0.857 0.304 0.296
Au 0.477 0.369 0.034
Au 0.388 0.570 0.233
Au 0.330 0.028 0.353
Au 0.344 0.305 0.307
Au 0.194 0.971 0.623
Au 0.026 0.140 0.461
Au 0.647 0.200 0.205
Au 0.392 0.322 0.678
Au 0.611 0.680 0.316
Au 0.510 0.138 0.474
Au 0.493 0.860 0.519
Au 0.149 0.701 0.698
Au 0.815 0.032 0.371
Au 0.553 0.155 0.845
Au 0.780 0.514 0.484
Au 0.677 0.968 0.640
Au 0.660 0.692 0.689
Au 0.362 0.802 0.797
Au 0.984 0.865 0.535
Au 0.713 0.980 0.018
Au 0.948 0.350 0.646
Au 0.843 0.804 0.805
Au 0.827 0.528 0.853
Au 0.527 0.635 0.963
Au 0.228 0.491 0.509
Au 0.892 0.817 0.183
Au 0.119 0.184 0.814
Au 0.014 0.634 0.973
Au 0.994 0.361 0.025
Au 0.690 0.471 0.131
Au 0.315 0.533 0.867
Na has 9 or 10 Au at 2.84–3.21 Å; Tl has 9 Au at 2.90–3.19 Å; Zn has 8 or 9 Au at 2.65–2.93 Å; Ag has 6 or 9 Au at 2.79–3.18 Å; Hg has 8 or 9 Au at 2.86–3.11 Å; Au–Au contacts of 2.84–3.03 Å.
Volume 16.71 Å³/atom. Energy +3.0 meV/atom.

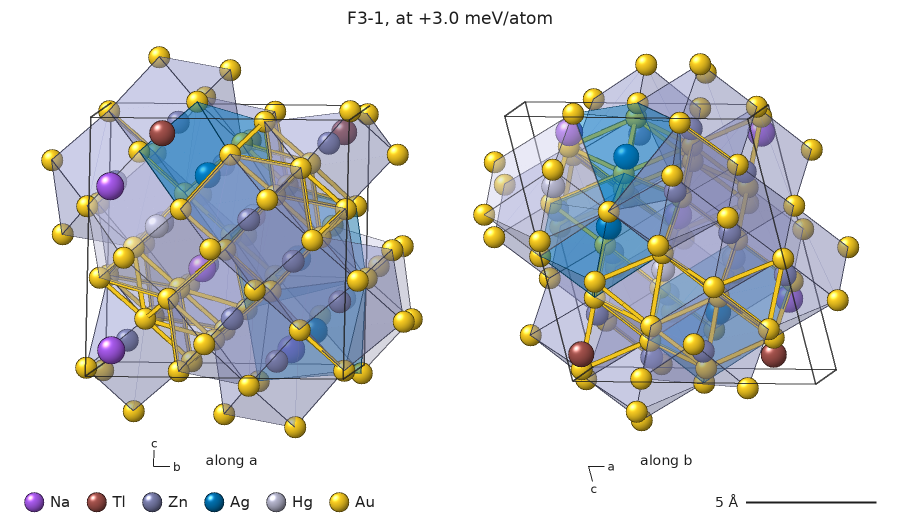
F3-1, at +3.0 meV/atom, seen along a (left) and along b (right), with its conventional cell outlined. Polyhedra are drawn round Zn, Ag and Hg, and the bonds of Na and Tl are left out.

The special quasirandom structure of F3, relaxed:
P1; a 9.790, b 10.357, c 10.532, α 84.9, β 75.1, γ 77.7
Na 0.279 0.757 0.442
Na 0.555 0.899 0.900
Na 0.890 0.074 0.729
Na 0.719 0.739 0.058
Tl 0.461 0.589 0.603
Tl 0.966 0.611 0.591
Zn 0.286 0.259 0.942
Zn 0.951 0.110 0.096
Zn 0.398 0.826 0.174
Zn 0.450 0.106 0.103
Zn 0.217 0.214 0.571
Zn 0.106 0.945 0.271
Zn 0.556 0.398 0.375
Zn 0.782 0.779 0.425
Zn 0.118 0.434 0.777
Zn 0.891 0.564 0.223
Zn 0.788 0.280 0.935
Zn 0.223 0.725 0.057
Ag 0.380 0.052 0.739
Ag 0.631 0.430 0.768
Ag 0.056 0.906 0.899
Hg 0.063 0.395 0.391
Hg 0.608 0.934 0.259
Hg 0.713 0.242 0.565
Au 0.083 0.682 0.310
Au 0.251 0.987 0.015
Au 0.189 0.470 0.134
Au 0.156 0.194 0.186
Au 0.849 0.307 0.296
Au 0.490 0.356 0.030
Au 0.385 0.574 0.235
Au 0.314 0.026 0.359
Au 0.359 0.294 0.296
Au 0.187 0.961 0.632
Au 0.023 0.135 0.464
Au 0.658 0.201 0.192
Au 0.397 0.314 0.687
Au 0.599 0.664 0.327
Au 0.506 0.142 0.472
Au 0.493 0.864 0.531
Au 0.154 0.691 0.711
Au 0.817 0.038 0.356
Au 0.580 0.165 0.840
Au 0.765 0.508 0.488
Au 0.683 0.973 0.632
Au 0.659 0.704 0.702
Au 0.349 0.794 0.809
Au 0.979 0.876 0.518
Au 0.759 0.017 0.994
Au 0.934 0.335 0.668
Au 0.858 0.813 0.798
Au 0.826 0.534 0.864
Au 0.512 0.631 0.969
Au 0.271 0.473 0.502
Au 0.920 0.847 0.160
Au 0.090 0.173 0.839
Au 0.017 0.640 0.977
Au 0.989 0.369 0.029
Au 0.686 0.472 0.129
Au 0.319 0.514 0.871
Na has 8 or 9 Au at 2.79–3.03 Å; Tl has 9 Au at 2.78–3.05 Å; Zn has 5 to 9 Au at 2.66–3.07 Å; Ag has 9 Au at 2.75–3.13 Å; Hg has 8 or 9 Au at 2.78–3.08 Å; Au–Au contacts of 2.76–3.12 Å.
Volume 16.79 Å³/atom. Energy +45.2 meV/atom.

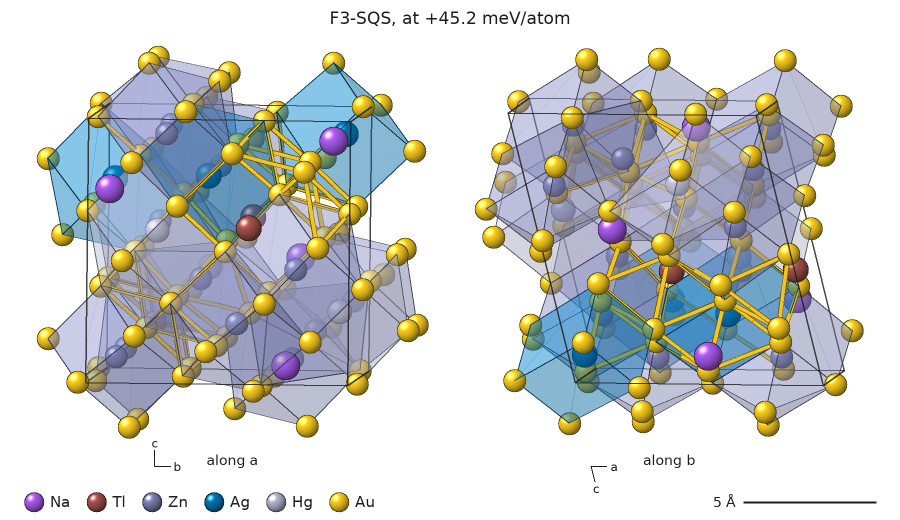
F3-SQS, at +45.2 meV/atom, seen along a (left) and along b (right), with its conventional cell outlined. Polyhedra are drawn round Zn, Ag and Hg, and the bonds of Na and Tl are left out.
